# Work function: Fr3Pd5, polymorph S53

The slabs' levels are VASP's, in r²SCAN+rVV10.

Fr3Pd5 is treated as an alloy, with no charges.

## Set-up

The slabs are cut from polymorph S53, in its state S27, as DFT relaxed it. The slabs are those of the surface energies, with the same indices.

As it is calculated here, without spin or U, the crystal is a metal, so it has a work function and no band edges. That is the energy from the Fermi level to the vacuum just outside a face.

## The (001) face

The slab has 32 atoms in 2 repeats of the crystal, and as cut is 20.6 Å thick. No thicker one was run in DFT.

This is VASP's electrostatic energy of an electron, averaged over planes, on the slab's own zero. Each pair is a height above the slab's middle in Å and the energy in eV.

```
−18.14 3.901; −17.64 3.901; −17.14 3.901; −16.64 3.900; −16.14 3.900; −15.64 3.899; −15.14 3.898; −14.64 3.896; −14.14 3.892; −13.64 3.883; −13.14 3.858; −12.64 3.792; −12.14 3.599; −11.64 2.992; −11.14 0.882; −10.64 −4.326; −10.14 −7.748; −9.64 −4.677; −9.14 −0.682; −8.64 −0.009; −8.14 −2.326; −7.64 −1.792; −7.14 0.255; −6.64 −1.572; −6.14 −6.091; −5.64 −7.539; −5.14 −2.656; −4.64 1.603; −4.14 1.142; −3.64 −2.605; −3.14 −3.874; −2.64 −2.818; −2.14 −3.213; −1.64 −4.625; −1.14 −4.738; −0.64 −0.823; −0.14 2.214; 0.36 0.749; 0.86 −4.639; 1.36 −7.077; 1.86 −4.144; 2.36 −1.313; 2.86 −1.237; 3.36 −2.727; 3.86 −0.726; 4.36 1.359; 4.86 −1.115; 5.36 −6.589; 5.86 −7.633; 6.36 −2.566; 6.86 1.070; 7.36 0.143; 7.86 −2.520; 8.36 −1.554; 8.86 −0.462; 9.36 −2.764; 9.86 −6.616; 10.36 −6.059; 10.86 −0.781; 11.36 2.573; 11.86 3.548; 12.36 3.841; 12.86 3.938; 13.36 3.972; 13.86 3.985; 14.36 3.990; 14.86 3.992; 15.36 3.993; 15.86 3.994; 16.36 3.995; 16.86 3.995; 17.36 3.996; 17.86 3.996; 18.36 3.996
```

The vacuum level, read 1.5 Å from the cell's edge, is 3.901 eV below the slab and 3.995 above it. It changes by 0.001 eV over the next 0.7 Å inward.

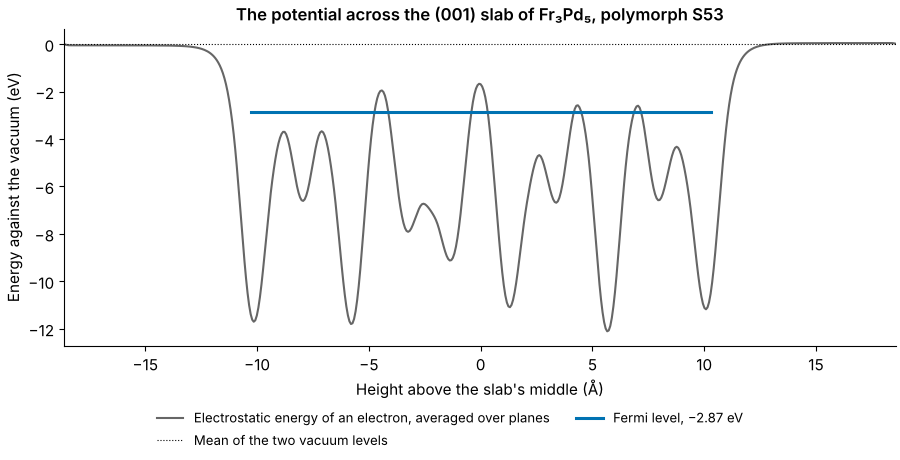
The potential across the (001) slab in r²SCAN+rVV10, with its Fermi level.

At each point of the relaxation the driver returned the mean vacuum level and the Fermi level, in eV.

| Point | Vacuum | Fermi level | Difference |
| --- | --- | --- | --- |
| 1 | 3.983 | 1.047 | 2.936 |
| 2 | 3.948 | 1.073 | 2.875 |
| 3 | 3.949 | 1.070 | 2.879 |

```
 E-fermi :   1.0730     XC(G=0):  -5.9890     alpha+bet : -4.7724
```

The slab's Fermi level is 1.073 eV, so its work function is 2.83 and 2.92 eV below and above.

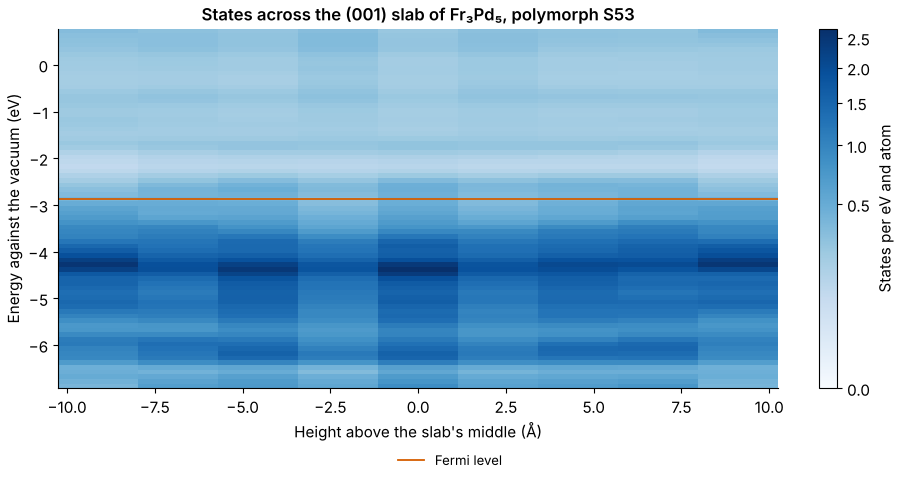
The density of states in slices across the (001) slab in r²SCAN+rVV10, counting only what lies within the atoms' spheres, with each atom shared between its two nearest slices. It comes from a 10×5×1 mesh with each level broadened by a Gaussian of 0.1 eV, so edges are blurred and a wide band can show false dips. The colour scale is stretched at its low end, so that faint states show.

## The (1 0 −1) face

The slab has 48 atoms in 3 repeats of the crystal, and as cut is 14.6 Å thick. No thicker one was run in DFT.

This is VASP's electrostatic energy of an electron, averaged over planes, on the slab's own zero. Each pair is a height above the slab's middle in Å and the energy in eV.

```
−15.16 3.065; −14.66 3.065; −14.16 3.065; −13.66 3.065; −13.16 3.065; −12.66 3.065; −12.16 3.065; −11.66 3.065; −11.16 3.064; −10.66 3.061; −10.16 3.055; −9.66 3.036; −9.16 2.983; −8.66 2.816; −8.16 2.224; −7.66 0.369; −7.16 −2.322; −6.66 −3.698; −6.16 −3.079; −5.66 −2.160; −5.16 −1.802; −4.66 −1.870; −4.16 −2.306; −3.66 −2.573; −3.16 −2.800; −2.66 −2.853; −2.16 −2.776; −1.66 −2.824; −1.16 −3.021; −0.66 −3.246; −0.16 −3.393; 0.34 −3.265; 0.84 −2.998; 1.34 −2.974; 1.84 −3.206; 2.34 −3.202; 2.84 −2.959; 3.34 −2.859; 3.84 −2.851; 4.34 −2.508; 4.84 −2.317; 5.34 −2.598; 5.84 −2.938; 6.34 −3.046; 6.84 −2.479; 7.34 −1.077; 7.84 0.018; 8.34 0.912; 8.84 1.751; 9.34 2.279; 9.84 2.440; 10.34 2.489; 10.84 2.506; 11.34 2.513; 11.84 2.515; 12.34 2.516; 12.84 2.516; 13.34 2.516; 13.84 2.515; 14.34 2.515; 14.84 2.515; 15.34 2.515
```

The vacuum level, read 1.5 Å from the cell's edge, is 3.065 eV below the slab and 2.515 above it. It changes by 0.001 eV over the next 0.7 Å inward.

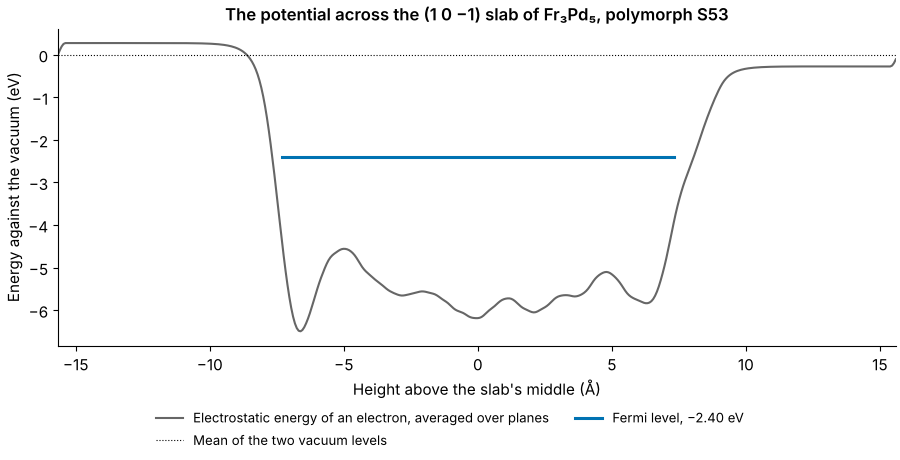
The potential across the (1 0 −1) slab in r²SCAN+rVV10, with its Fermi level. The step at the cell's edge is the dipole correction.

At each point of the relaxation the driver returned the mean vacuum level and the Fermi level, in eV.

| Point | Vacuum | Fermi level | Difference |
| --- | --- | --- | --- |
| 1 | 2.685 | 0.457 | 2.228 |
| 2 | 2.705 | 0.439 | 2.266 |
| 3 | 2.722 | 0.424 | 2.298 |
| 4 | 2.764 | 0.398 | 2.366 |
| 5 | 2.758 | 0.401 | 2.357 |
| 6 | 2.791 | 0.385 | 2.406 |
| 7 | 2.771 | 0.398 | 2.373 |
| 8 | 2.790 | 0.388 | 2.402 |

```
 E-fermi :   0.3879     XC(G=0):  -4.8876     alpha+bet : -3.7106
```

The slab's Fermi level is 0.388 eV, so its work function is 2.68 and 2.13 eV below and above.

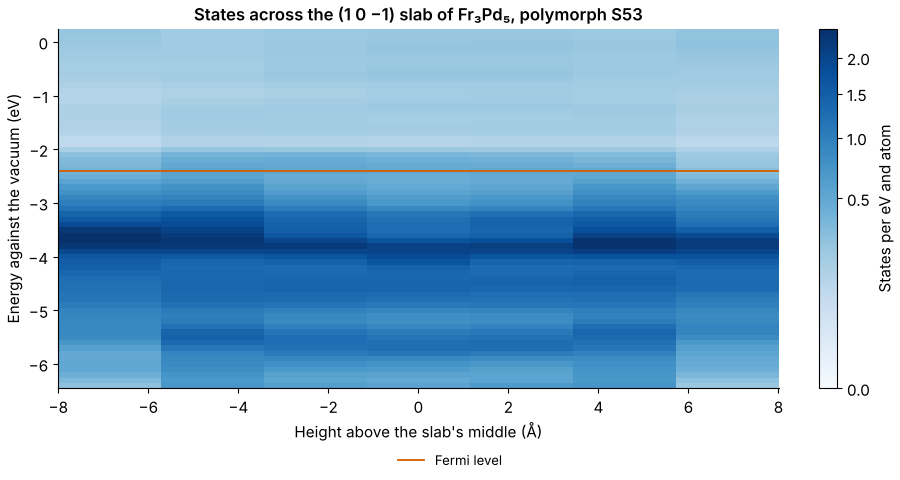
The density of states in slices across the (1 0 −1) slab in r²SCAN+rVV10, counting only what lies within the atoms' spheres, with each atom shared between its two nearest slices. It comes from a 4×3×1 mesh with each level broadened by a Gaussian of 0.1 eV, so edges are blurred and a wide band can show false dips. The colour scale is stretched at its low end, so that faint states show.

## Result and limits

In r²SCAN+rVV10 the work function is 2.83 and 2.92 eV on the two sides of (001) and 2.68 and 2.13 eV on the two sides of (1 0 −1). The faces are clean and in vacuum. Water, adsorbates or another termination add dipoles, which would move these levels. Spin–orbit coupling is left out.
